# The orderings of LiLaYGe3Se9Cl on framework F3

The nominal charges in LiLaYGe3Se9Cl are Li +1, La +3, Y +3, Ge +4, Se -2 and Cl -1. This lists ways in which its elements can be arranged on one framework, each relaxed, atoms and cell together. These energies come from a learned interatomic potential, not from DFT, and are for static structures at zero pressure.

Framework F3 was taken from state S10. In its cell of 64 atoms, Y and La share sites, which gives 70 arrangements. With the shared sites taken as alike it has space group P1, and 1 symmetry operations map the cell on itself. Symmetry leaves 70 distinct ones, and all were relaxed.

The mean cell, in Å and degrees: a 12.041, b 12.066, c 15.212, α 90.1, β 90.2, γ 118.2
Its other atoms, in fractional coordinates:
Li 0.131 0.846 0.429
Li 0.117 0.164 0.497
Li 0.275 0.602 0.425
Li 0.956 0.896 0.565
Ge 0.509 0.983 0.545
Ge 0.524 0.990 0.297
Ge 0.990 0.518 0.550
Ge 0.993 0.522 0.298
Ge 0.463 0.458 0.797
Ge 0.456 0.449 0.546
Ge 0.527 0.988 0.047
Ge 0.524 0.986 0.795
Ge 0.997 0.521 0.049
Ge 0.995 0.519 0.798
Ge 0.457 0.455 0.297
Ge 0.465 0.460 0.048
Se 0.969 0.384 0.174
Se 0.400 0.003 0.416
Se 0.585 0.583 0.922
Se 0.576 0.583 0.670
Se 0.390 0.962 0.172
Se 0.964 0.384 0.424
Se 0.718 0.173 0.299
Se 0.705 0.166 0.543
Se 0.552 0.817 0.536
Se 0.554 0.811 0.793
Se 0.269 0.455 0.297
Se 0.258 0.432 0.546
Se 0.463 0.266 0.290
Se 0.466 0.264 0.553
Se 0.815 0.550 0.551
Se 0.820 0.551 0.797
Se 0.178 0.709 0.303
Se 0.177 0.701 0.544
Se 0.968 0.381 0.673
Se 0.390 0.963 0.921
Se 0.587 0.562 0.423
Se 0.585 0.584 0.174
Se 0.384 0.965 0.673
Se 0.970 0.384 0.923
Se 0.715 0.170 0.797
Se 0.716 0.173 0.049
Se 0.559 0.814 0.050
Se 0.578 0.831 0.302
Se 0.271 0.458 0.798
Se 0.276 0.465 0.051
Se 0.470 0.270 0.797
Se 0.471 0.271 0.047
Se 0.821 0.552 0.048
Se 0.817 0.552 0.298
Se 0.182 0.705 0.793
Se 0.184 0.708 0.052
Cl 0.161 0.998 0.529
Cl 0.859 0.825 0.431
Cl 0.923 0.067 0.583
Cl 0.015 0.138 0.359
The shared sites:
1 0.350 0.662 0.663
2 0.682 0.341 0.673
3 0.669 0.344 0.422
4 0.794 0.007 0.428
5 0.359 0.676 0.183
6 0.352 0.674 0.923
7 0.683 0.347 0.172
8 0.682 0.344 0.923

Each line gives the elements on the shared sites in that order, the space group before relaxing if it isn't P1, the number of arrangements that symmetry makes the same as this one, the relaxed volume in Å³/atom, and the energy in meV per atom above the lowest state of LiLaYGe3Se9Cl that the search found. 

La Y La Y La Y Y La, ×1, 30.66, +5.8
Y La Y Y Y La La La, ×1, 30.42, +12.7
La La Y Y La Y La Y, ×1, 30.58, +5.9
Y La La Y La Y La Y, ×1, 30.60, +7.7
La La Y Y La La Y Y, ×1, 30.60, +5.0
Y La La Y La La Y Y, ×1, 30.62, +5.1
La La La Y Y Y Y La, ×1, 30.60, +9.3
Y Y Y Y La La La La, ×1, 30.45, +8.5
Y La La La La Y Y Y, ×1, 30.52, +4.8
La Y Y La Y La La Y, ×1, 30.30, +4.1
Y Y Y La La Y La La, ×1, 30.44, +5.2
Y La Y La Y La Y La, ×1, 30.33, +8.9
Y Y La La Y La La Y, ×1, 30.48, +6.5
La La Y La La Y Y Y, ×1, 30.38, +2.2
Y Y Y La La La Y La, ×1, 30.37, +5.2
Y La Y La Y Y La La, ×1, 30.40, +9.4
Y Y La La Y La Y La, ×1, 30.40, +8.7
La Y La La La Y Y Y, ×1, 30.41, +1.4
Y La Y La Y La La Y, ×1, 30.38, +9.0
La Y Y La Y La Y La, ×1, 30.24, +5.0
Y Y La La Y Y La La, ×1, 30.47, +8.4
La La La La Y Y Y Y, ×1, 30.48, +5.2
Y Y Y La La La La Y, ×1, 30.40, +4.6
La Y Y La Y Y La La, ×1, 30.33, +4.4
La La La Y Y La Y Y, ×1, 30.61, +7.9
Y La La Y La Y Y La, ×1, 30.60, +7.5
La Y Y Y Y La La La, ×1, 30.44, +8.4
Y Y La Y Y La La La, ×1, 30.43, +12.0
La La Y Y La Y Y La, ×1, 30.59, +5.1
La Y La Y La Y La Y, ×1, 30.61, +4.6
La La La Y Y Y La Y, ×1, 30.55, +8.7
La Y La Y La La Y Y, ×1, 30.65, +4.3
La Y Y La La La Y Y, ×1, 30.42, +1.3
Y La La La Y Y La Y, ×1, 30.47, +8.7
La Y La La Y Y Y La, ×1, 30.49, +5.6
La La Y La Y Y La Y, ×1, 30.34, +6.0
Y Y La La La La Y Y, ×1, 30.54, +3.6
La Y Y La La Y La Y, ×1, 30.38, +1.5
Y La La La Y La Y Y, ×1, 30.51, +7.0
Y Y Y La Y La La La, ×1, 30.33, +8.2
Y La Y La La Y Y La, ×1, 30.42, +5.5
La La Y La Y La Y Y, ×1, 30.29, +5.2
Y Y La La La Y La Y, ×1, 30.50, +4.3
Y La Y Y La La Y La, ×1, 30.46, +8.7
La Y La Y Y Y La La, ×1, 30.54, +8.6
Y Y La Y La La La Y, ×1, 30.55, +7.2
La Y Y Y La La La Y, ×1, 30.57, +4.5
Y La Y Y La Y La La, ×1, 30.48, +9.2
La Y La Y Y La Y La, ×1, 30.52, +9.3
La La Y Y Y La La Y, ×1, 30.49, +9.2
Y La La Y Y La La Y, ×1, 30.56, +10.3
La Y Y Y La La Y La, ×1, 30.54, +5.1
Y La La Y Y Y La La, ×1, 30.59, +12.4
La La Y Y Y Y La La, ×1, 30.52, +9.1
Y Y La Y La La Y La, ×1, 30.55, +9.0
Y La Y Y La La La Y, ×1, 30.57, +8.6
La La La Y La Y Y Y, ×1, 30.68, +5.0
La Y Y Y La Y La La, ×1, 30.57, +4.6
Y La La Y Y La Y La, ×1, 30.54, +10.8
La La Y Y Y La Y La, ×1, 30.45, +9.1
Y Y La Y La Y La La, ×1, 30.52, +8.9
La Y La Y Y La La Y, ×1, 30.54, +7.3
La La Y La Y Y Y La, ×1, 30.30, +5.5
Y La Y La La La Y Y, ×1, 30.39, +5.1
La Y La La Y Y La Y, ×1, 30.48, +4.1
Y La La La Y Y Y La, ×1, 30.48, +9.2
Y Y La La La Y Y La, ×1, 30.50, +5.6
Y La Y La La Y La Y, ×1, 30.39, +6.4
La Y La La Y La Y Y, ×1, 30.44, +4.1
La Y Y La La Y Y La, ×1, 30.40, +1.6

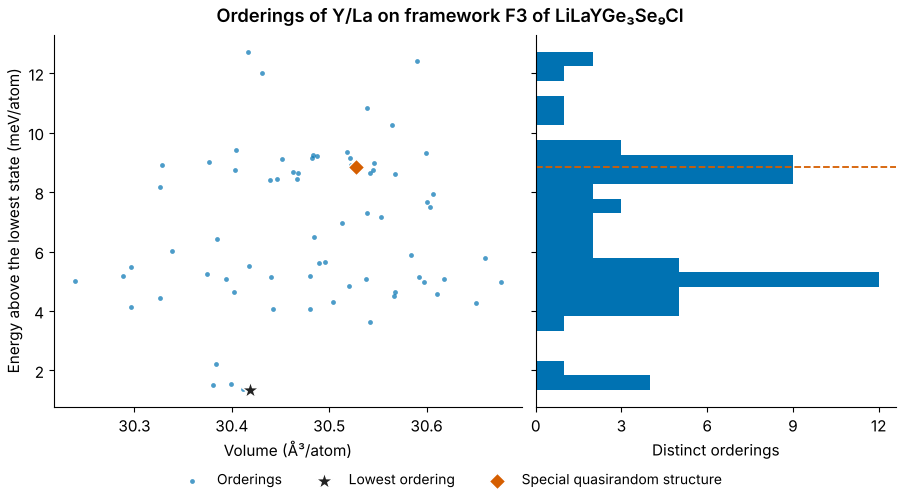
The 70 distinct orderings of Y/La in the 64-atom cell of framework F3 lie from +1.3 to +12.7 meV/atom once relaxed. The special quasirandom structure lies at +8.8. The mean over all arrangements is +6.7.
